# The orderings of Sr2CdSi6Pb3O18 on framework F3

The nominal charges in Sr2CdSi6Pb3O18 are Sr +2, Cd +2, Si +4, Pb +2 and O -2. This lists ways in which its elements can be arranged on one framework, each relaxed, atoms and cell together. These energies come from a learned interatomic potential, not from DFT, and are for static structures at zero pressure.

Framework F3 was taken from state S187. In its cell of 60 atoms, Sr, Cd and Pb share sites, which gives 13860 arrangements. With the shared sites taken as alike it has space group P1, and 1 symmetry operations map the cell on itself. 879 distinct ones were relaxed. A lattice cluster expansion proposed most of them, by importance sampling, but every energy is the potential's own.

The mean cell, in Å and degrees: a 8.434, b 9.667, c 10.984, α 106.8, β 90.5, γ 102.2
Its other atoms, in fractional coordinates:
Si 0.875 0.793 0.771
Si 0.106 0.075 0.831
Si 0.331 0.370 0.370
Si 0.211 0.794 0.715
Si 0.091 0.096 0.360
Si 0.984 0.363 0.353
Si 0.335 0.789 0.226
Si 0.584 0.062 0.349
Si 0.845 0.375 0.868
Si 0.673 0.777 0.255
Si 0.606 0.100 0.855
Si 0.499 0.373 0.861
O 0.164 0.700 0.253
O 0.931 0.962 0.765
O 0.253 0.817 0.579
O 0.696 0.941 0.340
O 0.613 0.166 0.493
O 0.868 0.803 0.911
O 0.875 0.342 0.718
O 0.007 0.475 0.950
O 0.864 0.464 0.421
O 0.765 0.695 0.314
O 0.020 0.710 0.708
O 0.175 0.450 0.393
O 0.076 0.015 0.209
O 0.269 0.216 0.408
O 0.150 0.181 0.743
O 0.948 0.325 0.201
O 0.963 0.210 0.393
O 0.063 0.998 0.455
O 0.714 0.716 0.689
O 0.326 0.809 0.086
O 0.732 0.783 0.130
O 0.228 0.958 0.819
O 0.105 0.155 0.980
O 0.398 0.955 0.330
O 0.365 0.330 0.222
O 0.488 0.474 0.455
O 0.378 0.469 0.936
O 0.327 0.699 0.750
O 0.478 0.701 0.241
O 0.692 0.458 0.903
O 0.588 0.020 0.704
O 0.786 0.216 0.897
O 0.609 0.142 0.240
O 0.464 0.347 0.711
O 0.481 0.216 0.894
O 0.583 0.999 0.948
The shared sites:
1 0.016 0.737 0.432
2 0.351 0.090 0.590
3 0.190 0.434 0.756
4 0.980 0.733 0.071
5 0.832 0.090 0.596
6 0.690 0.431 0.595
7 0.531 0.744 0.934
8 0.859 0.070 0.085
9 0.670 0.412 0.240
10 0.510 0.736 0.569
11 0.341 0.068 0.092
12 0.185 0.418 0.096

Each line gives the elements on the shared sites in that order, the space group before relaxing if it isn't P1, the number of arrangements that symmetry makes the same as this one, the relaxed volume in Å³/atom, and the energy in meV per atom above the lowest state of Sr2CdSi6Pb3O18 that the search found. These are the 100 lowest of the 879, in no order.

Pb Sr Pb Sr Sr Cd Pb Pb Pb Pb Sr Cd, ×1, 13.69, +12.5
Pb Pb Pb Pb Pb Cd Sr Sr Pb Sr Sr Cd, ×1, 13.68, +9.0
Pb Pb Pb Cd Pb Pb Sr Sr Pb Sr Sr Cd, ×1, 13.72, +11.5
Cd Sr Pb Pb Pb Cd Pb Sr Pb Pb Sr Sr, ×1, 13.94, +12.4
Pb Sr Pb Pb Pb Cd Pb Sr Pb Sr Sr Cd, ×1, 13.71, +1.7
Pb Sr Sr Pb Sr Cd Pb Pb Pb Sr Pb Cd, ×1, 13.67, +8.1
Sr Sr Pb Cd Pb Sr Pb Pb Pb Pb Sr Cd, ×1, 13.76, +7.0
Cd Sr Pb Cd Pb Sr Pb Pb Pb Sr Sr Pb, ×1, 13.75, +12.1
Pb Sr Pb Cd Pb Pb Pb Sr Pb Sr Sr Cd, ×1, 13.78, +6.5
Sr Sr Pb Cd Pb Cd Pb Pb Pb Sr Sr Pb, ×1, 13.76, +9.7
Pb Sr Sr Cd Sr Pb Pb Pb Pb Pb Sr Cd, ×1, 13.77, +9.3
Pb Sr Pb Pb Pb Cd Sr Pb Pb Sr Sr Cd, ×1, 13.68, +7.0
Pb Pb Pb Sr Sr Cd Pb Sr Pb Pb Sr Cd, ×1, 13.71, +12.3
Pb Sr Pb Cd Pb Cd Pb Pb Pb Sr Sr Sr, ×1, 13.81, +3.5
Pb Sr Pb Cd Pb Cd Sr Sr Pb Pb Pb Sr, ×1, 13.81, +11.9
Cd Sr Pb Cd Sr Pb Pb Pb Pb Pb Sr Sr, ×1, 13.73, +10.9
Pb Sr Sr Cd Pb Cd Pb Pb Pb Pb Sr Sr, ×1, 13.78, +7.0
Pb Sr Pb Cd Sr Pb Pb Pb Pb Sr Sr Cd, ×1, 13.78, +5.6
Pb Sr Sr Pb Pb Cd Sr Pb Pb Pb Sr Cd, ×1, 13.65, +9.5
Pb Sr Pb Cd Pb Sr Sr Pb Pb Cd Sr Pb, ×1, 13.77, +11.8
Pb Sr Pb Cd Pb Pb Sr Pb Pb Sr Sr Cd, ×1, 13.75, +11.5
Sr Sr Pb Cd Pb Sr Pb Pb Pb Sr Pb Cd, ×1, 13.78, +10.5
Pb Sr Pb Pb Sr Cd Pb Pb Pb Sr Sr Cd, ×1, 13.70, +1.3
Pb Sr Pb Sr Sr Cd Pb Pb Pb Sr Pb Cd, ×1, 13.72, +7.5
Pb Pb Pb Cd Pb Cd Sr Pb Pb Sr Sr Sr, ×1, 13.75, +8.7
Sr Pb Pb Cd Sr Sr Pb Pb Pb Sr Pb Cd, ×1, 13.77, +11.6
Pb Pb Pb Cd Sr Cd Pb Pb Pb Sr Sr Sr, ×1, 13.80, +5.1
Sr Pb Pb Cd Sr Cd Pb Pb Pb Sr Sr Pb, ×1, 13.76, +11.0
Pb Pb Pb Pb Sr Cd Sr Pb Pb Sr Sr Cd, ×1, 13.69, +9.3
Pb Sr Pb Sr Pb Cd Pb Sr Pb Pb Sr Cd, ×1, 13.73, +10.2
Pb Pb Sr Cd Sr Cd Pb Pb Pb Pb Sr Sr, ×1, 13.77, +8.5
Pb Sr Pb Pb Sr Cd Pb Pb Pb Sr Cd Sr, ×1, 13.88, +11.2
Pb Sr Pb Sr Pb Cd Pb Pb Pb Sr Sr Cd, ×1, 13.75, +5.3
Pb Sr Pb Pb Cd Sr Pb Pb Pb Sr Sr Cd, ×1, 13.89, +11.7
Pb Pb Pb Pb Sr Cd Pb Cd Pb Sr Sr Sr, ×1, 13.85, +10.2
Sr Pb Pb Cd Pb Sr Pb Pb Pb Sr Sr Cd, ×1, 13.79, +9.7
Pb Sr Pb Sr Sr Cd Pb Sr Pb Pb Pb Cd, ×1, 13.70, +11.2
Sr Sr Pb Cd Sr Cd Pb Pb Pb Sr Pb Pb, ×1, 13.74, +11.1
Pb Sr Pb Pb Sr Cd Sr Pb Pb Sr Pb Cd, ×1, 13.68, +8.4
Pb Sr Pb Cd Sr Cd Pb Pb Pb Sr Pb Sr, ×1, 13.77, +5.9
Pb Sr Sr Pb Sr Cd Sr Pb Pb Pb Pb Cd, ×1, 13.66, +9.5
Pb Pb Pb Sr Pb Cd Sr Pb Pb Sr Sr Cd, ×1, 13.72, +12.2
Pb Sr Pb Pb Sr Cd Pb Sr Pb Pb Sr Cd, ×1, 13.73, +9.3
Pb Sr Pb Pb Sr Pb Pb Cd Pb Sr Sr Cd, ×1, 13.88, +10.9
Pb Pb Pb Sr Sr Cd Pb Pb Pb Sr Sr Cd, ×1, 13.74, +7.1
Pb Sr Pb Cd Pb Cd Pb Sr Pb Pb Sr Sr, ×1, 13.82, +11.1
Cd Sr Pb Cd Sr Sr Pb Pb Pb Pb Sr Pb, ×1, 13.70, +8.9
Pb Sr Pb Cd Pb Cd Sr Pb Pb Sr Pb Sr, ×1, 13.75, +9.3
Pb Sr Sr Cd Pb Pb Pb Pb Pb Sr Sr Cd, ×1, 13.80, +11.7
Pb Sr Pb Cd Sr Cd Pb Pb Pb Pb Sr Sr, ×1, 13.76, +2.7
Cd Sr Pb Pb Sr Pb Pb Pb Pb Sr Sr Cd, ×1, 13.77, +10.7
Pb Sr Sr Pb Pb Cd Pb Pb Pb Sr Sr Cd, ×1, 13.69, +7.2
Pb Sr Pb Pb Pb Cd Sr Sr Pb Sr Pb Cd, ×1, 13.68, +9.5
Pb Sr Pb Cd Pb Cd Sr Pb Pb Pb Sr Sr, ×1, 13.72, +6.3
Pb Pb Sr Pb Sr Cd Pb Pb Pb Sr Sr Cd, ×1, 13.69, +8.4
Pb Pb Sr Cd Sr Pb Pb Pb Pb Sr Sr Cd, ×1, 13.77, +12.5
Sr Sr Pb Pb Pb Cd Pb Pb Pb Sr Sr Cd, ×1, 13.69, +6.3
Pb Sr Pb Cd Pb Cd Sr Pb Pb Sr Sr Pb, ×1, 13.75, +7.4
Pb Sr Pb Cd Sr Sr Pb Pb Pb Sr Pb Cd, ×1, 13.78, +7.1
Sr Sr Pb Pb Sr Cd Pb Pb Pb Cd Pb Sr, ×1, 13.72, +7.8
Pb Sr Pb Cd Sr Cd Sr Sr Pb Pb Pb Pb, ×1, 13.82, +12.5
Sr Sr Pb Cd Pb Pb Pb Pb Pb Sr Sr Cd, ×1, 13.80, +8.9
Pb Sr Pb Pb Pb Sr Pb Cd Pb Sr Sr Cd, ×1, 13.89, +11.5
Pb Sr Pb Cd Sr Cd Pb Pb Pb Sr Sr Pb, ×1, 13.77, +4.5
Pb Sr Pb Pb Cd Cd Pb Pb Pb Sr Sr Sr, ×1, 13.84, +11.9
Sr Pb Pb Cd Pb Cd Pb Pb Pb Sr Sr Sr, ×1, 13.77, +11.1
Sr Pb Pb Pb Sr Cd Pb Pb Pb Sr Sr Cd, ×1, 13.68, +7.6
Pb Pb Pb Cd Sr Cd Sr Pb Pb Sr Sr Pb, ×1, 13.74, +9.7
Sr Sr Pb Sr Pb Cd Pb Pb Pb Sr Pb Cd, ×1, 13.71, +12.4
Pb Pb Pb Cd Sr Sr Pb Sr Pb Sr Pb Cd, ×1, 13.78, +8.0
Pb Sr Pb Pb Sr Cd Pb Pb Sr Sr Pb Cd, ×1, 13.66, +11.3
Pb Sr Pb Cd Pb Cd Pb Sr Pb Sr Sr Pb, ×1, 13.76, +3.7
Cd Sr Pb Pb Sr Cd Pb Sr Pb Pb Sr Pb, ×1, 13.88, +12.3
Pb Sr Pb Cd Pb Sr Pb Sr Pb Sr Pb Cd, ×1, 13.81, +8.2
Pb Sr Pb Cd Pb Sr Sr Pb Pb Pb Sr Cd, ×1, 13.72, +9.0
Cd Sr Pb Pb Pb Sr Pb Pb Pb Sr Sr Cd, ×1, 13.79, +10.9
Cd Sr Pb Pb Sr Cd Pb Pb Pb Sr Sr Pb, ×1, 13.67, +12.3
Pb Sr Pb Pb Pb Cd Pb Pb Sr Sr Sr Cd, ×1, 13.67, +9.8
Pb Sr Pb Cd Pb Cd Sr Sr Pb Sr Pb Pb, ×1, 13.75, +7.9
Sr Sr Pb Cd Pb Cd Pb Pb Pb Pb Sr Sr, ×1, 13.77, +7.8
Cd Sr Pb Pb Sr Sr Pb Pb Pb Sr Pb Cd, ×1, 13.75, +11.8
Sr Sr Pb Pb Pb Cd Sr Pb Pb Pb Sr Cd, ×1, 13.64, +9.8
Pb Pb Pb Pb Sr Cd Pb Pb Sr Sr Sr Cd, ×1, 13.68, +11.3
Pb Pb Pb Cd Pb Sr Sr Pb Pb Sr Sr Cd, ×1, 13.76, +11.0
Pb Pb Pb Cd Sr Sr Pb Pb Pb Sr Sr Cd, ×1, 13.80, +6.3
Cd Pb Pb Cd Sr Pb Pb Sr Pb Sr Sr Pb, ×1, 13.68, +12.6
Pb Pb Sr Cd Sr Sr Pb Pb Pb Pb Sr Cd, ×1, 13.76, +10.0
Sr Sr Pb Pb Sr Cd Pb Pb Pb Sr Pb Cd, ×1, 13.67, +7.0
Cd Sr Pb Cd Pb Sr Pb Pb Pb Pb Sr Sr, ×1, 13.75, +11.5
Pb Sr Pb Cd Sr Cd Sr Pb Pb Sr Pb Pb, ×1, 13.78, +11.0
Pb Sr Pb Cd Pb Sr Pb Pb Pb Sr Sr Cd, ×1, 13.82, +4.6
Pb Sr Sr Cd Pb Sr Pb Pb Pb Pb Sr Cd, ×1, 13.78, +8.9
Sr Pb Pb Sr Pb Cd Pb Pb Pb Sr Sr Cd, ×1, 13.71, +12.4
Sr Sr Pb Pb Pb Cd Pb Pb Pb Cd Sr Sr, ×1, 13.73, +8.2
Pb Sr Pb Cd Sr Cd Pb Sr Pb Pb Sr Pb, ×1, 13.77, +12.2
Pb Sr Pb Cd Pb Cd Sr Sr Pb Pb Sr Pb, ×1, 13.82, +11.2
Sr Sr Pb Cd Sr Pb Pb Pb Pb Sr Pb Cd, ×1, 13.78, +10.2
Pb Sr Pb Cd Sr Pb Pb Cd Pb Sr Sr Pb, ×1, 13.85, +12.2
Sr Sr Pb Cd Pb Cd Pb Pb Pb Sr Pb Sr, ×1, 13.77, +11.0
Pb Sr Pb Pb Pb Cd Sr Cd Pb Sr Sr Pb, ×1, 13.81, +12.2

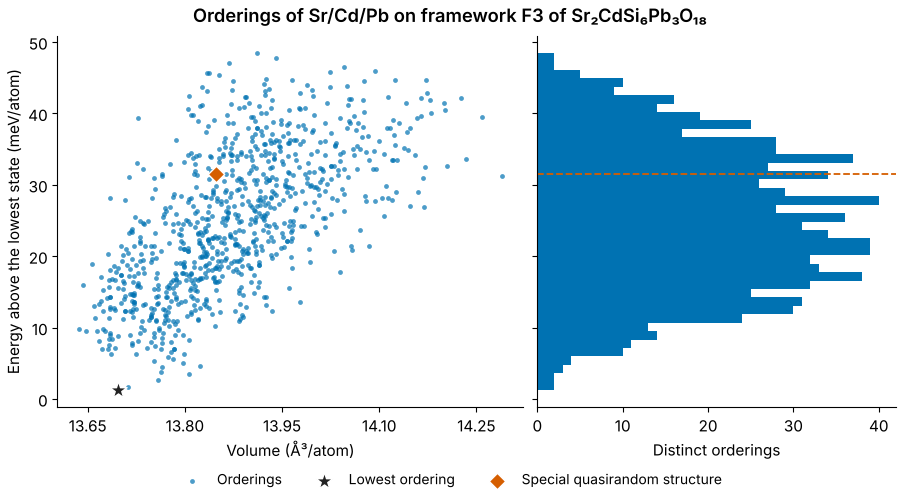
A sample of 879 orderings of Sr/Cd/Pb in the 60-atom cell of framework F3, weighted towards low energies, lies from +1.3 to +48.5 meV/atom once relaxed. The special quasirandom structure lies at +31.5.
